# The vibrations of Ca9Ge4Kr5O27

The nominal charges in Ca9Ge4Kr5O27 are Ca +2, Ge +4, Kr +4 and O -2. These are the harmonic vibrations of its low states, in a learned interatomic potential.

## S1, at 0.0 meV/atom

Harmonic phonons, in a supercell of 90 atoms: the mean frequency is 9.45 THz and the highest 48.11 THz.
This small supercell only interpolates most wave vectors, so imaginary modes in it are weak evidence of instability. They came out at q = (0.5, 0, 0), 1.22i THz (its cell is too large to follow); q = (0.5, 0, 0.5), 1.22i THz (its cell is too large to follow); q = (0.5, 0.5, 0.5), 0.40i THz (its cell is too large to follow); q = (0.5, 0.5, 0), 0.30i THz (its cell is too large to follow).
On the mesh, 0.5% of the modes came out below 0.3i THz. Imaginary modes count as real in what follows.
The zero-point energy is 58.6 meV/atom. The vibrational free energy is 5.2 meV/atom at 300 K and -273.7 at 900 K, with entropies of 3.69 and 6.65 k per atom.

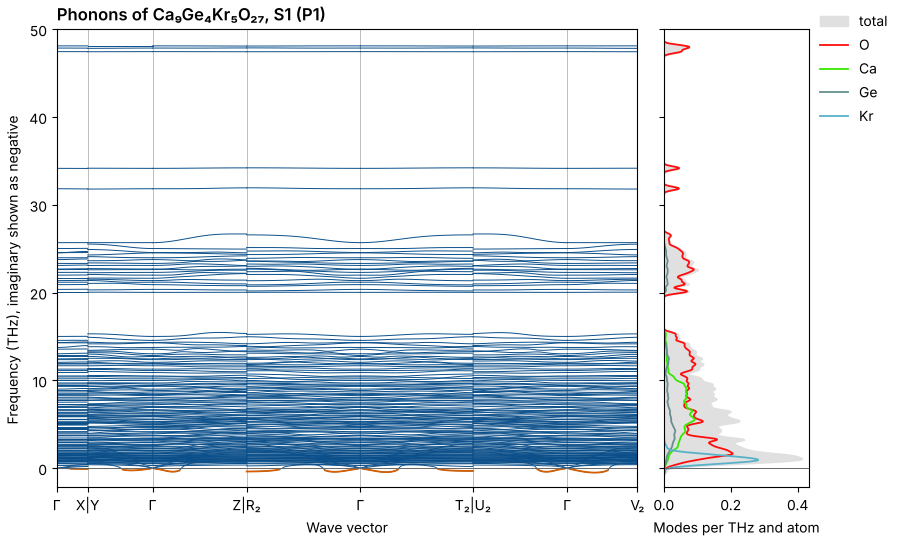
The phonon dispersion of S1, the lowest state, and its density of states by element, from finite displacements in a supercell of 720 atoms in the learned potential, with no splitting of longitudinal and transverse optical modes at Γ. Branches fall to 0.50i THz, and 0.1% of all modes lie below 0.3i THz, so it is dynamically unstable. The top tenth of the frequency range, which ends near 48.1 THz, is 100% O by kinetic energy.

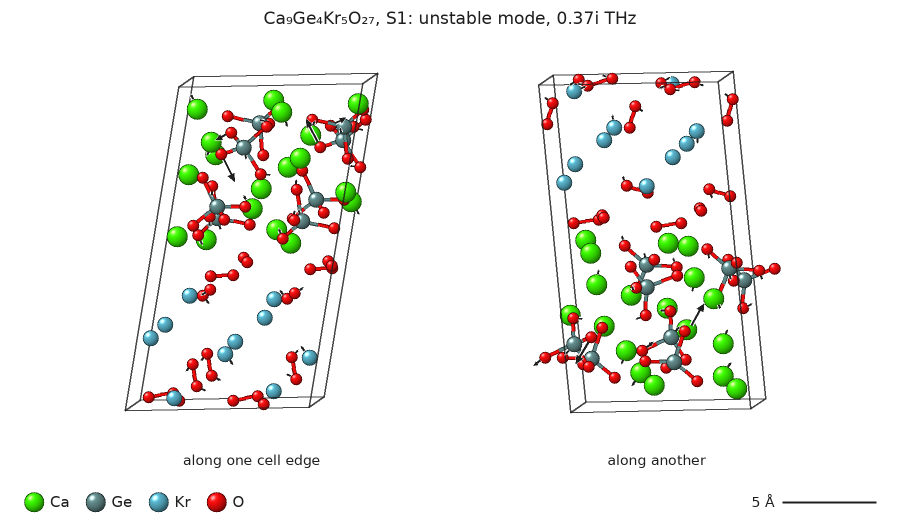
The softest mode of S1 among the wave vectors that the supercell holds, 0.37i THz at q = (0.5, 0.5, 0.5) in the primitive cell's axes, which is 53% O, 20% Kr, 15% Ca and 11% Ge by kinetic energy. Moved along it and relaxed, the structure fell by 0.5 meV/atom. The arrows give the atoms' displacements, much enlarged and seen along two edges of the cell. Those under 15% of the largest are left out.

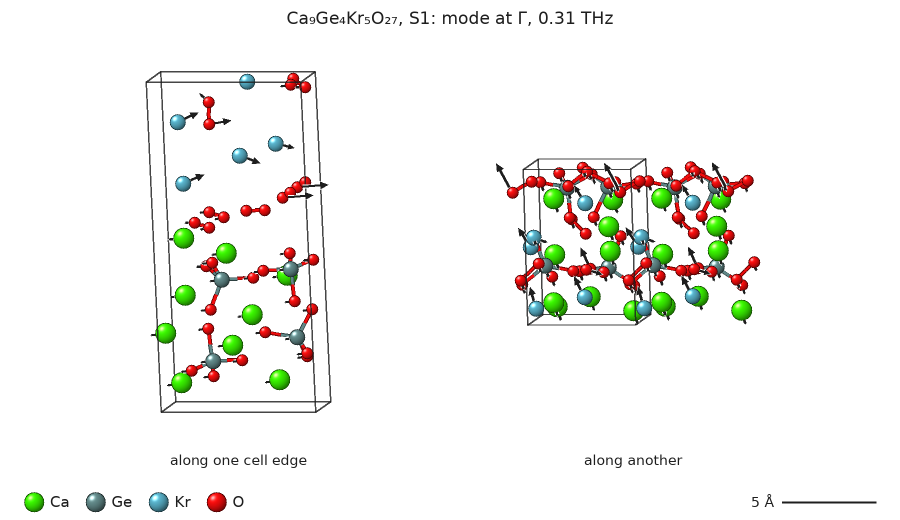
The lowest optical mode at Γ, in S1: 0.31 THz (10 cm⁻¹). By kinetic energy it is 65% Kr and 22% O. The arrows give the atoms' displacements, much enlarged and seen along two edges of the cell. Those under 15% of the largest are left out.

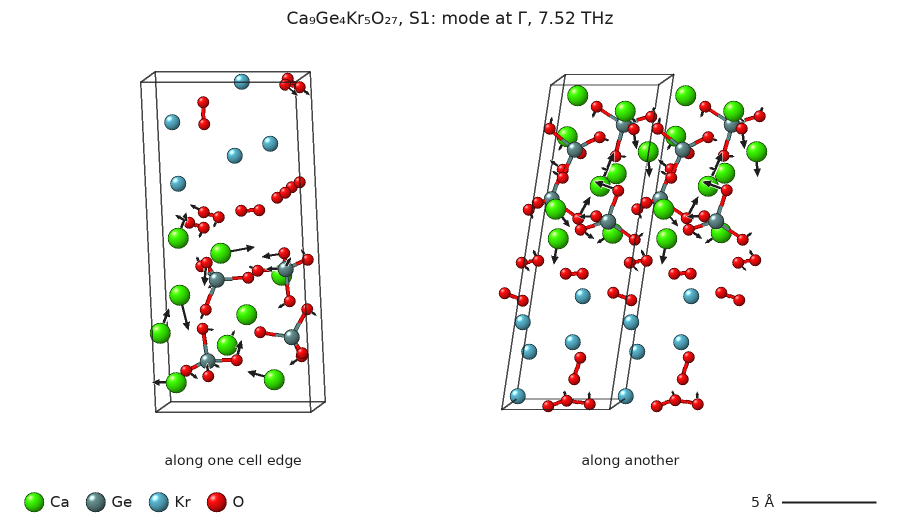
The mode at Γ in which Ca carries most of the motion, in S1: 7.52 THz (251 cm⁻¹). By kinetic energy it is 64% Ca and 26% O. The arrows give the atoms' displacements, much enlarged and seen along two edges of the cell. Those under 15% of the largest are left out.

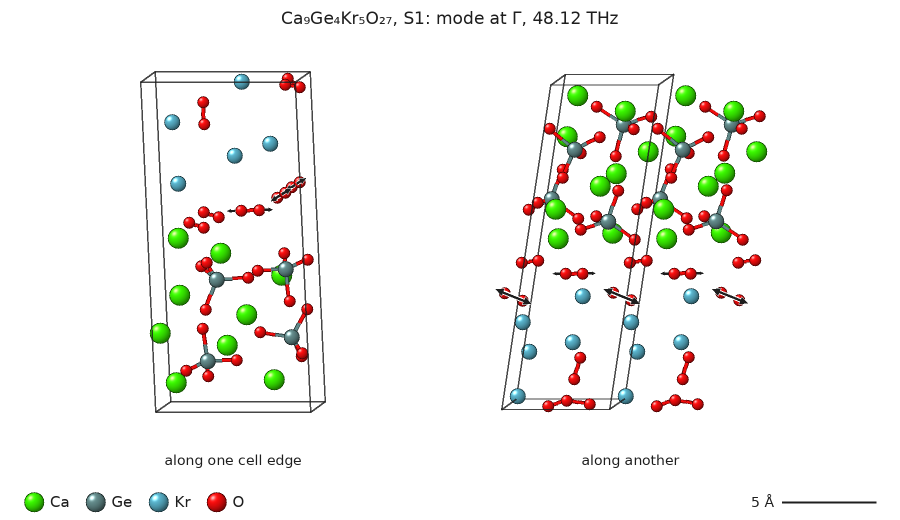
The highest mode at Γ, in S1: 48.12 THz (1605 cm⁻¹). By kinetic energy it is 100% O. The arrows give the atoms' displacements, much enlarged and seen along two edges of the cell. Those under 15% of the largest are left out.

## S2, at +0.5 meV/atom

Harmonic phonons, in a supercell of 90 atoms: the mean frequency is 9.45 THz and the highest 48.19 THz.
This small supercell only interpolates most wave vectors, so imaginary modes in it are weak evidence of instability. They came out at q = (0.5, 0, 0), 1.25i THz (its cell is too large to follow); q = (0.5, 0, 0.5), 1.25i THz (its cell is too large to follow); q = (0.5, 0.5, 0), 0.49i THz (its cell is too large to follow); q = (0.5, 0.5, 0.5), 0.47i THz (its cell is too large to follow).
On the mesh, 0.5% of the modes came out below 0.3i THz. Imaginary modes count as real in what follows.
The zero-point energy is 58.7 meV/atom. The vibrational free energy is 4.4 meV/atom at 300 K and -276.2 at 900 K, with entropies of 3.72 and 6.68 k per atom.

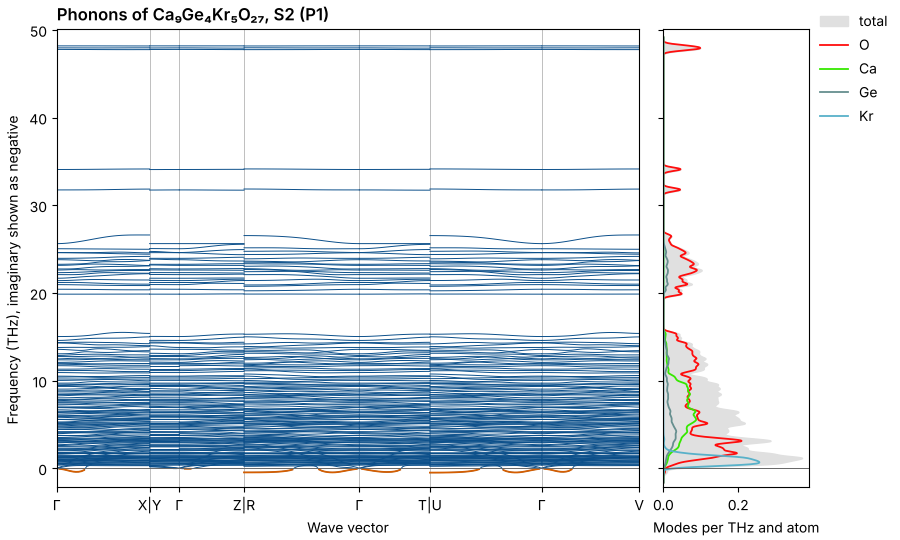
The phonon dispersion of S2, at +0.5 meV/atom, and its density of states by element, from finite displacements in a supercell of 720 atoms in the learned potential, with no splitting of longitudinal and transverse optical modes at Γ. Branches fall to 0.50i THz, and 0.1% of all modes lie below 0.3i THz, so it is dynamically unstable. The top tenth of the frequency range, which ends near 48.2 THz, is 100% O by kinetic energy.

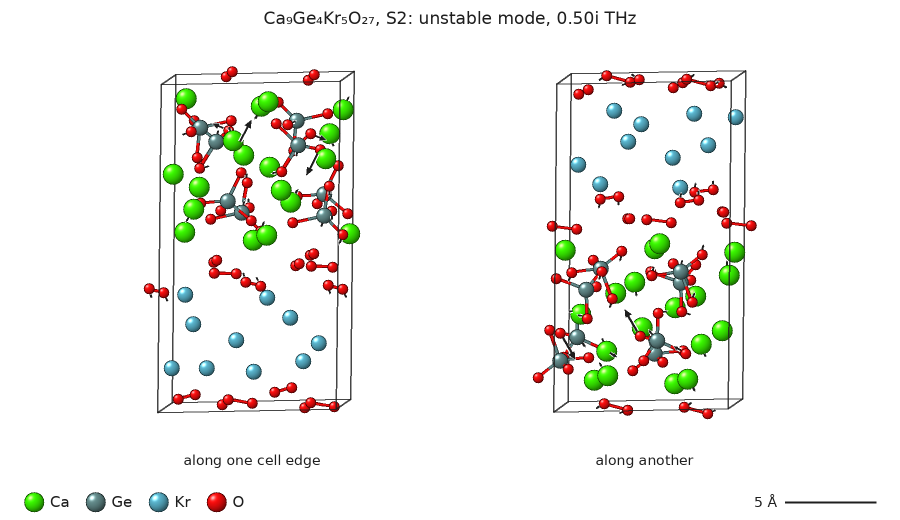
The softest mode of S2 among the wave vectors that the supercell holds, 0.50i THz at q = (0.5, 0.5, 0) in the primitive cell's axes, which is 62% O, 18% Ca and 14% Ge by kinetic energy. Moved along it and relaxed, the structure fell by 0.4 meV/atom. The arrows give the atoms' displacements, much enlarged and seen along two edges of the cell. Those under 15% of the largest are left out.

## S3, at +0.6 meV/atom

Harmonic phonons, in a supercell of 90 atoms: the mean frequency is 9.44 THz and the highest 48.20 THz.
This small supercell only interpolates most wave vectors, so imaginary modes in it are weak evidence of instability. They came out at q = (0.5, 0, 0), 1.13i THz (its cell is too large to follow); q = (0.5, 0, 0.5), 1.11i THz (its cell is too large to follow).
On the mesh, 0.4% of the modes came out below 0.3i THz. Imaginary modes count as real in what follows.
The zero-point energy is 58.6 meV/atom. The vibrational free energy is 4.2 meV/atom at 300 K and -276.6 at 900 K, with entropies of 3.73 and 6.69 k per atom.

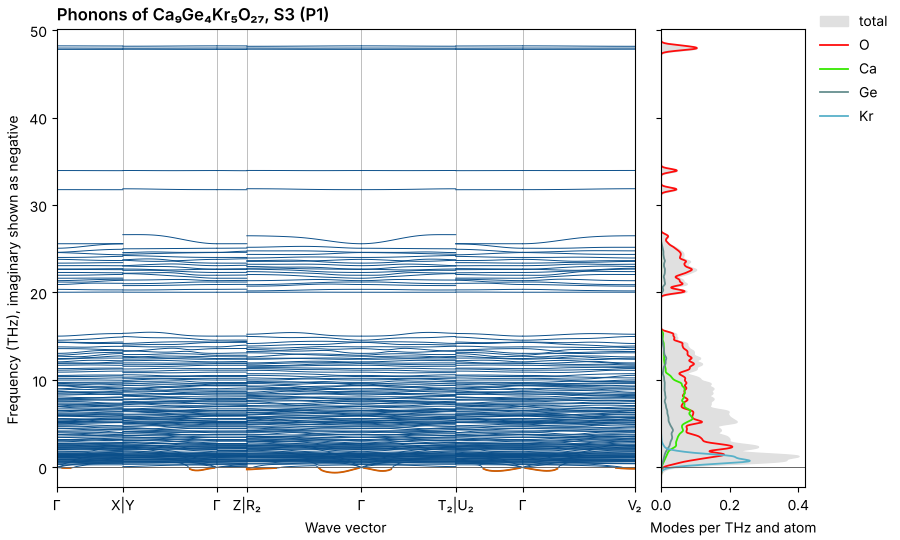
The phonon dispersion of S3, at +0.6 meV/atom, and its density of states by element, from finite displacements in a supercell of 720 atoms in the learned potential, with no splitting of longitudinal and transverse optical modes at Γ. The softest mode is 0.60i THz, too little to call it unstable. The top tenth of the frequency range, which ends near 48.2 THz, is 100% O by kinetic energy, and the lowest 15% of the modes are 63% Kr and 31% O.
